# The melt: density, structure, diffusion and viscosity: SrVPo3, polymorph S1

The nominal charges in SrVPo3 are Sr +2, V +4 and Po -2.

Classical molecular dynamics of the melt in the open learned potential PET-MAD (pet-mad-s v1.6.0), which learned r²SCAN, with diffusion from mean squared displacements and viscosity from the Green–Kubo relation. A melt has no memory of a polymorph, so this holds for the composition. The box holds 120 atoms for 41 ps, so the melt cannot part into two liquids or lose a gas as a real one might, and diffusion in so small a box is somewhat too slow. The nuclei are classical, and the potential has no explicit electrons. PET-MAD has no spin–orbit coupling, and no bar covers that. It learned calculations without spin, so these values are for the compound with no magnetic moments. The atomic mass is taken as 209 for Po, and the heat and damage of radioactive decay are left out.

A box of 120 atoms was melted at 1712 K and drawn out into a cube. Copies were run at 1.05, 1.2 and 1.35 times 1200 K, from which a slab of polymorph S1 showed signs of melting beside its melt in the runs on the crystal. The melting point may lie well below that. Each settled for 6 ps and was measured for 10 ps at zero pressure, and then ran for 25 ps at its mean volume with a weak thermostat. The time step was 3 fs.

A run is left out if it swelled to over 2.5 times the volume of the crystal at rest, as when something boils off, or if its volume drifted steadily by over 6% from the first three tenths of the measured stretch to the last three. So is any run hotter than one that swelled.

| T (K) | Volume over the crystal's | Drift (%) | Kept |
| --- | --- | --- | --- |
| 1260 | 1.26 ± 0.02 | 2.8 | yes |
| 1440 | 1.27 ± 0.03 | 4.2 | yes |
| 1620 | 1.27 ± 0.01 | -0.1 | yes |

At 1440 K the volume still changed by over 3%, so the values there are rough.

## Density and heat capacity

The enthalpy is measured from the crystal at rest, whose volume is 32.40 Å³ per atom. Errors are from five blocks, and are doubled, since a melt's blocks are correlated. The density is 1.66054 × 153.102/V, where 153.102 is the mean atomic mass.

| T set (K) | T found (K) | Enthalpy (meV/atom) | V (Å³/atom) | Density (g/cm³) |
| --- | --- | --- | --- | --- |
| 1260 | 1295 | 483.0 ± 22.6 | 40.82 ± 0.56 | 6.228 ± 0.085 |
| 1440 | 1397 | 513.9 ± 26.3 | 41.14 ± 0.89 | 6.180 ± 0.134 |
| 1620 | 1591 | 580.2 ± 18.3 | 41.10 ± 0.22 | 6.186 ± 0.032 |

A melt that is still settling, or boiling, shows a drift. These are successive tenths of each measured stretch, as the enthalpy and V.

| Tenth | 1260 K | 1440 K | 1620 K |
| --- | --- | --- | --- |
| 1 | 505.7, 39.92 | 495.8, 40.31 | 563.4, 41.37 |
| 2 | 519.3, 40.32 | 495.5, 40.41 | 587.6, 41.60 |
| 3 | 517.2, 40.70 | 482.6, 40.75 | 544.7, 40.38 |
| 4 | 493.6, 40.00 | 474.5, 40.33 | 566.4, 41.92 |
| 5 | 461.2, 40.83 | 508.6, 40.16 | 610.0, 41.72 |
| 6 | 455.8, 41.46 | 502.2, 40.42 | 616.1, 40.23 |
| 7 | 468.5, 40.41 | 519.8, 42.14 | 584.2, 40.67 |
| 8 | 453.9, 41.07 | 547.1, 42.18 | 571.0, 41.17 |
| 9 | 463.4, 41.68 | 560.2, 42.56 | 562.9, 41.61 |
| 10 | 490.0, 41.59 | 547.1, 41.88 | 593.4, 40.50 |

A straight line's slope is Σ (T − T̄) y / Σ (T − T̄)², with the temperatures found, and its error is from the points' errors or their scatter, whichever is larger. With y = ln V the expansion is 0.85/45219 = 19 ± 47 × 10⁻⁶/K, and with y the enthalpy the heat capacity is 14939/45219 = 0.3304 meV/K per atom, or 3.83 ± 1.11 k.

## Structure

g(r) is the density of one element's atoms at a distance r from another's, over their mean density. It was gathered in steps of 0.05 Å, and is printed in steps of 0.1 Å from the first that isn't empty.

At 1260 K:

| r (Å) | V–V | V–Sr | V–Po | Sr–Sr | Sr–Po | Po–Po |
| --- | --- | --- | --- | --- | --- | --- |
| 1.65 | 0.08 | 0 | 0 | 0 | 0 | 0 |
| 1.75 | 0.07 | 0 | 0 | 0 | 0 | 0 |
| 1.85 | 0.18 | 0 | 0 | 0 | 0 | 0 |
| 1.95 | 0.28 | 0 | 0 | 0 | 0 | 0 |
| 2.05 | 1.44 | 0 | 0 | 0 | 0 | 0 |
| 2.15 | 4.10 | 0 | 0 | 0 | 0 | 0 |
| 2.25 | 9.38 | 0 | 0 | 0 | 0 | 0 |
| 2.35 | 12.40 | 0 | 0.02 | 0 | 0 | 0 |
| 2.45 | 15.32 | 0 | 0.36 | 0 | 0 | 0 |
| 2.55 | 15.53 | 0 | 1.39 | 0 | 0 | 0 |
| 2.65 | 15.65 | 0 | 2.69 | 0 | 0 | 0.03 |
| 2.75 | 14.03 | 0 | 4.32 | 0 | 0 | 0.11 |
| 2.85 | 11.29 | 0 | 4.31 | 0 | 0.09 | 0.36 |
| 2.95 | 9.06 | 0 | 3.82 | 0 | 0.42 | 0.68 |
| 3.05 | 5.99 | 0 | 2.81 | 0 | 1.15 | 0.90 |
| 3.15 | 4.68 | 0.01 | 2.00 | 0 | 2.15 | 1.02 |
| 3.25 | 2.91 | 0.03 | 1.24 | 0 | 2.90 | 1.00 |
| 3.35 | 2.14 | 0.02 | 0.87 | 0.02 | 3.23 | 1.01 |
| 3.45 | 1.28 | 0.08 | 0.58 | 0.02 | 3.28 | 1.03 |
| 3.55 | 1.12 | 0.08 | 0.45 | 0.05 | 2.90 | 1.08 |
| 3.65 | 0.86 | 0.10 | 0.41 | 0.05 | 2.31 | 1.10 |
| 3.75 | 1.11 | 0.23 | 0.31 | 0.14 | 2.10 | 1.18 |
| 3.85 | 1.27 | 0.23 | 0.35 | 0.34 | 1.65 | 1.25 |
| 3.95 | 1.27 | 0.28 | 0.40 | 0.43 | 1.33 | 1.34 |
| 4.05 | 1.92 | 0.26 | 0.51 | 0.55 | 1.18 | 1.34 |
| 4.15 | 2.59 | 0.29 | 0.61 | 0.82 | 1.03 | 1.19 |
| 4.25 | 2.62 | 0.33 | 0.70 | 1.09 | 1.02 | 1.21 |
| 4.35 | 2.73 | 0.35 | 0.85 | 1.13 | 0.85 | 1.24 |
| 4.45 | 2.88 | 0.35 | 0.98 | 1.19 | 0.72 | 1.22 |
| 4.55 | 2.97 | 0.38 | 1.17 | 1.51 | 0.76 | 1.17 |
| 4.65 | 2.41 | 0.44 | 1.19 | 1.66 | 0.73 | 1.12 |
| 4.75 | 2.47 | 0.41 | 1.24 | 1.54 | 0.70 | 1.09 |
| 4.85 | 2.10 | 0.54 | 1.49 | 1.64 | 0.67 | 0.98 |
| 4.95 | 2.03 | 0.50 | 1.48 | 1.47 | 0.73 | 0.96 |
| 5.05 | 1.70 | 0.43 | 1.42 | 1.67 | 0.67 | 0.92 |
| 5.15 | 1.65 | 0.46 | 1.44 | 1.74 | 0.73 | 0.91 |
| 5.25 | 1.52 | 0.61 | 1.46 | 1.49 | 0.72 | 0.87 |
| 5.35 | 1.57 | 0.59 | 1.34 | 1.56 | 0.71 | 0.92 |
| 5.45 | 1.53 | 0.74 | 1.26 | 1.55 | 0.68 | 0.88 |
| 5.55 | 1.26 | 0.69 | 1.15 | 1.40 | 0.75 | 0.95 |
| 5.65 | 1.10 | 0.77 | 1.06 | 1.46 | 0.69 | 0.91 |
| 5.75 | 1.02 | 0.85 | 0.96 | 1.45 | 0.76 | 0.97 |
| 5.85 | 0.85 | 0.88 | 0.90 | 1.17 | 0.77 | 0.93 |
| 5.95 | 0.82 | 0.92 | 0.84 | 1.61 | 0.81 | 0.96 |

At 1440 K:

| r (Å) | V–V | V–Sr | V–Po | Sr–Sr | Sr–Po | Po–Po |
| --- | --- | --- | --- | --- | --- | --- |
| 1.75 | 0.14 | 0 | 0 | 0 | 0 | 0 |
| 1.85 | 0.25 | 0 | 0 | 0 | 0 | 0 |
| 1.95 | 0.73 | 0 | 0 | 0 | 0 | 0 |
| 2.05 | 2.57 | 0 | 0 | 0 | 0 | 0 |
| 2.15 | 6.97 | 0 | 0 | 0 | 0 | 0 |
| 2.25 | 9.35 | 0 | 0 | 0 | 0 | 0 |
| 2.35 | 12.07 | 0 | 0.03 | 0 | 0 | 0 |
| 2.45 | 12.70 | 0 | 0.33 | 0 | 0 | 0 |
| 2.55 | 13.92 | 0 | 1.49 | 0 | 0 | 0 |
| 2.65 | 13.67 | 0 | 3.01 | 0 | 0 | 0.02 |
| 2.75 | 12.01 | 0 | 4.22 | 0 | 0.01 | 0.14 |
| 2.85 | 10.10 | 0 | 4.37 | 0 | 0.11 | 0.36 |
| 2.95 | 7.74 | 0 | 3.61 | 0 | 0.43 | 0.71 |
| 3.05 | 6.09 | 0.01 | 2.62 | 0 | 1.19 | 0.96 |
| 3.15 | 4.87 | 0.01 | 1.89 | 0 | 2.23 | 0.99 |
| 3.25 | 3.45 | 0.02 | 1.12 | 0 | 3.01 | 0.99 |
| 3.35 | 2.17 | 0.04 | 0.89 | 0 | 3.26 | 1.05 |
| 3.45 | 1.49 | 0.04 | 0.74 | 0.02 | 2.86 | 1.00 |
| 3.55 | 0.95 | 0.13 | 0.46 | 0.05 | 2.74 | 1.11 |
| 3.65 | 0.67 | 0.14 | 0.47 | 0.18 | 2.36 | 1.12 |
| 3.75 | 0.89 | 0.18 | 0.40 | 0.29 | 2.14 | 1.09 |
| 3.85 | 1.00 | 0.22 | 0.47 | 0.32 | 1.59 | 1.20 |
| 3.95 | 1.24 | 0.25 | 0.51 | 0.44 | 1.34 | 1.19 |
| 4.05 | 1.75 | 0.29 | 0.71 | 0.66 | 1.22 | 1.28 |
| 4.15 | 1.86 | 0.36 | 0.75 | 0.87 | 1.00 | 1.28 |
| 4.25 | 2.17 | 0.42 | 0.78 | 0.98 | 1.02 | 1.23 |
| 4.35 | 2.23 | 0.45 | 0.94 | 1.33 | 0.81 | 1.22 |
| 4.45 | 2.29 | 0.36 | 1.13 | 1.27 | 0.75 | 1.22 |
| 4.55 | 2.47 | 0.46 | 1.14 | 1.16 | 0.69 | 1.15 |
| 4.65 | 1.98 | 0.41 | 1.14 | 1.30 | 0.76 | 1.18 |
| 4.75 | 1.89 | 0.38 | 1.22 | 1.59 | 0.71 | 1.04 |
| 4.85 | 2.08 | 0.47 | 1.33 | 1.56 | 0.72 | 0.99 |
| 4.95 | 1.81 | 0.55 | 1.32 | 1.88 | 0.69 | 1.00 |
| 5.05 | 1.71 | 0.52 | 1.24 | 1.78 | 0.68 | 0.96 |
| 5.15 | 1.67 | 0.63 | 1.29 | 1.46 | 0.74 | 0.93 |
| 5.25 | 1.63 | 0.64 | 1.27 | 1.69 | 0.75 | 0.94 |
| 5.35 | 1.30 | 0.62 | 1.19 | 1.57 | 0.75 | 0.95 |
| 5.45 | 1.27 | 0.63 | 1.19 | 1.33 | 0.73 | 0.88 |
| 5.55 | 1.23 | 0.75 | 1.15 | 1.45 | 0.72 | 0.94 |
| 5.65 | 1.09 | 0.78 | 1.05 | 1.37 | 0.73 | 0.94 |
| 5.75 | 1.06 | 0.88 | 1.03 | 1.36 | 0.80 | 0.91 |
| 5.85 | 0.89 | 0.83 | 0.95 | 1.36 | 0.79 | 1.01 |
| 5.95 | 0.83 | 0.90 | 0.97 | 1.48 | 0.80 | 0.94 |

At 1620 K:

| r (Å) | V–V | V–Sr | V–Po | Sr–Sr | Sr–Po | Po–Po |
| --- | --- | --- | --- | --- | --- | --- |
| 1.65 | 0.08 | 0 | 0 | 0 | 0 | 0 |
| 1.75 | 0.48 | 0 | 0 | 0 | 0 | 0 |
| 1.85 | 0.31 | 0 | 0 | 0 | 0 | 0 |
| 1.95 | 1.22 | 0 | 0 | 0 | 0 | 0 |
| 2.05 | 2.72 | 0 | 0 | 0 | 0 | 0 |
| 2.15 | 5.31 | 0 | 0 | 0 | 0 | 0 |
| 2.25 | 9.01 | 0 | 0 | 0 | 0 | 0 |
| 2.35 | 12.06 | 0 | 0.10 | 0 | 0 | 0 |
| 2.45 | 13.71 | 0 | 0.53 | 0 | 0 | 0 |
| 2.55 | 14.62 | 0 | 1.56 | 0 | 0 | 0 |
| 2.65 | 12.57 | 0 | 2.92 | 0 | 0 | 0.03 |
| 2.75 | 12.35 | 0 | 4.15 | 0 | 0.02 | 0.16 |
| 2.85 | 10.34 | 0 | 4.00 | 0 | 0.13 | 0.42 |
| 2.95 | 7.34 | 0 | 3.46 | 0 | 0.54 | 0.66 |
| 3.05 | 5.66 | 0 | 2.59 | 0 | 1.20 | 0.89 |
| 3.15 | 4.28 | 0.02 | 1.71 | 0 | 2.25 | 0.88 |
| 3.25 | 2.72 | 0.03 | 1.37 | 0 | 3.03 | 0.98 |
| 3.35 | 2.05 | 0.06 | 0.92 | 0.04 | 3.14 | 1.06 |
| 3.45 | 1.51 | 0.06 | 0.66 | 0.05 | 3.10 | 1.03 |
| 3.55 | 1.15 | 0.09 | 0.50 | 0.10 | 2.73 | 1.04 |
| 3.65 | 0.93 | 0.20 | 0.46 | 0.16 | 2.34 | 1.16 |
| 3.75 | 1.00 | 0.25 | 0.47 | 0.20 | 2.00 | 1.19 |
| 3.85 | 1.36 | 0.24 | 0.46 | 0.29 | 1.60 | 1.22 |
| 3.95 | 1.53 | 0.31 | 0.57 | 0.53 | 1.32 | 1.31 |
| 4.05 | 1.78 | 0.34 | 0.64 | 0.65 | 1.20 | 1.30 |
| 4.15 | 2.04 | 0.33 | 0.67 | 0.68 | 1.09 | 1.26 |
| 4.25 | 2.44 | 0.50 | 0.72 | 1.21 | 0.95 | 1.26 |
| 4.35 | 2.33 | 0.47 | 0.93 | 1.17 | 0.83 | 1.23 |
| 4.45 | 2.41 | 0.42 | 1.01 | 1.24 | 0.79 | 1.20 |
| 4.55 | 2.51 | 0.61 | 1.11 | 1.52 | 0.72 | 1.14 |
| 4.65 | 2.47 | 0.56 | 1.14 | 1.59 | 0.70 | 1.17 |
| 4.75 | 2.06 | 0.53 | 1.25 | 1.73 | 0.71 | 1.06 |
| 4.85 | 1.89 | 0.56 | 1.35 | 1.51 | 0.64 | 1.03 |
| 4.95 | 1.74 | 0.50 | 1.29 | 1.82 | 0.70 | 1.00 |
| 5.05 | 1.62 | 0.55 | 1.38 | 1.63 | 0.66 | 0.97 |
| 5.15 | 1.38 | 0.64 | 1.37 | 1.65 | 0.69 | 0.94 |
| 5.25 | 1.26 | 0.68 | 1.30 | 1.41 | 0.72 | 0.91 |
| 5.35 | 1.16 | 0.63 | 1.27 | 1.39 | 0.71 | 0.92 |
| 5.45 | 1.04 | 0.78 | 1.11 | 1.51 | 0.67 | 0.96 |
| 5.55 | 0.99 | 0.86 | 1.12 | 1.43 | 0.71 | 0.92 |
| 5.65 | 1.05 | 0.86 | 1.01 | 1.15 | 0.70 | 0.91 |
| 5.75 | 0.84 | 0.85 | 1.05 | 1.35 | 0.75 | 0.91 |
| 5.85 | 0.91 | 0.98 | 0.97 | 1.31 | 0.77 | 0.93 |
| 5.95 | 0.66 | 1.01 | 0.86 | 1.19 | 0.82 | 0.96 |

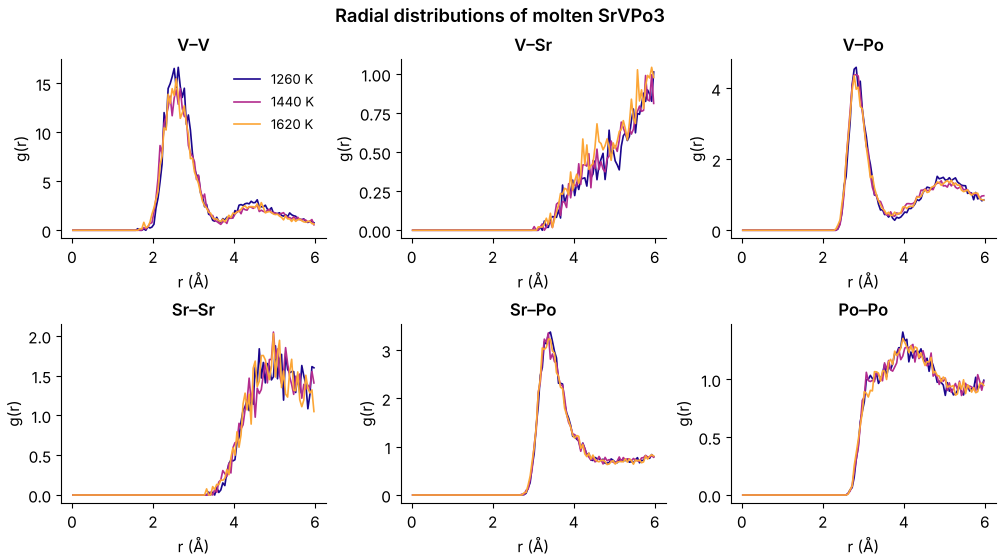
The radial distribution of each pair of elements in molten SrVPo3, at 1260, 1440 and 1620 K.

The number of neighbours is the integral of 4πr²ρ g(r) out to the minimum after the first peak, on the finer steps. A peak under 0.8 doesn't count, and a pair is left out unless g(r), smoothed, then falls to under 1 and under 0.6 of the peak within the range gathered.

| T (K) | Pair | Peak (Å) | Height | Minimum (Å) | Of the second round the first | Of the first round the second |
| --- | --- | --- | --- | --- | --- | --- |
| 1260 | V–V | 2.62 | 16.6 | 3.70 | 5.67 | 5.67 |
| 1440 | V–V | 2.68 | 14.5 | 3.70 | 5.30 | 5.30 |
| 1620 | V–V | 2.58 | 15.5 | 3.70 | 5.23 | 5.23 |
| 1260 | V–Po | 2.83 | 4.6 | 3.85 | 4.15 | 1.38 |
| 1440 | V–Po | 2.83 | 4.4 | 3.80 | 4.09 | 1.36 |
| 1620 | V–Po | 2.78 | 4.4 | 3.75 | 3.99 | 1.33 |
| 1260 | Sr–Po | 3.43 | 3.4 | 4.85 | 7.86 | 2.62 |
| 1440 | Sr–Po | 3.38 | 3.4 | 5.00 | 8.21 | 2.74 |
| 1620 | Sr–Po | 3.38 | 3.2 | 4.90 | 7.88 | 2.63 |

The same integral, out to about a covalent bond's length, shows bonds between elements that were given negative nominal charges, which those charges don't allow for. The crystal's are counted for as many atoms. All runs began from one melt, so any beyond the crystal's may have formed while that was made.

| T (K) | Pair | Within (Å) | Bonds in the box |
| --- | --- | --- | --- |
| crystal at rest | Po–Po | 3.20 | 0.0 |
| 1260 | Po–Po | 3.20 | 18.9 |
| 1440 | Po–Po | 3.20 | 19.1 |
| 1620 | Po–Po | 3.20 | 18.2 |

## Diffusion

The mean squared displacement of V, in Å²:

| Time (ps) | 1260 K | 1440 K | 1620 K |
| --- | --- | --- | --- |
| 0.1 | 0.27 | 0.30 | 0.34 |
| 0.2 | 0.34 | 0.42 | 0.47 |
| 0.3 | 0.47 | 0.56 | 0.63 |
| 0.5 | 0.66 | 0.81 | 0.89 |
| 0.8 | 0.92 | 1.15 | 1.27 |
| 1.1 | 1.16 | 1.49 | 1.66 |
| 1.7 | 1.62 | 2.16 | 2.35 |
| 2.5 | 2.20 | 2.99 | 3.07 |
| 3.8 | 3.01 | 4.11 | 4.03 |
| 5.0 | 3.91 | 4.77 | 4.81 |
| 6.2 | 4.48 | 5.45 | 5.54 |
| 7.5 | 5.10 | 6.28 | 6.27 |
| 8.8 | 5.98 | 6.84 | 7.09 |
| 10.0 | 6.57 | 7.53 | 7.54 |

The mean squared displacement of Sr, in Å²:

| Time (ps) | 1260 K | 1440 K | 1620 K |
| --- | --- | --- | --- |
| 0.1 | 0.30 | 0.33 | 0.35 |
| 0.2 | 0.76 | 0.84 | 0.88 |
| 0.3 | 1.08 | 1.23 | 1.27 |
| 0.5 | 1.74 | 2.03 | 2.06 |
| 0.8 | 2.53 | 3.07 | 3.09 |
| 1.1 | 3.20 | 4.09 | 4.05 |
| 1.7 | 4.44 | 6.10 | 5.86 |
| 2.5 | 5.98 | 8.91 | 8.15 |
| 3.8 | 8.10 | 13.27 | 11.73 |
| 5.0 | 10.37 | 17.62 | 15.42 |
| 6.2 | 12.45 | 21.80 | 18.68 |
| 7.5 | 14.70 | 26.04 | 22.03 |
| 8.8 | 16.57 | 30.32 | 25.51 |
| 10.0 | 19.13 | 33.76 | 28.62 |

The mean squared displacement of Po, in Å²:

| Time (ps) | 1260 K | 1440 K | 1620 K |
| --- | --- | --- | --- |
| 0.1 | 0.14 | 0.15 | 0.16 |
| 0.2 | 0.45 | 0.49 | 0.52 |
| 0.3 | 0.78 | 0.86 | 0.91 |
| 0.5 | 1.37 | 1.54 | 1.63 |
| 0.8 | 2.15 | 2.49 | 2.68 |
| 1.1 | 2.87 | 3.39 | 3.66 |
| 1.7 | 4.23 | 5.11 | 5.50 |
| 2.5 | 5.94 | 7.36 | 7.71 |
| 3.8 | 8.78 | 10.95 | 11.04 |
| 5.0 | 11.58 | 14.57 | 13.92 |
| 6.2 | 14.11 | 18.04 | 16.48 |
| 7.5 | 17.02 | 21.60 | 19.31 |
| 8.8 | 19.80 | 25.68 | 22.27 |
| 10.0 | 22.44 | 29.18 | 24.83 |

D is a sixth of the slope between a tenth and four tenths of the run, with an error from resampling the atoms. The table has it in 10⁻⁵ cm²/s, which is a tenth of an Å²/ps.

| Element | 1260 K | 1440 K | 1620 K |
| --- | --- | --- | --- |
| V | 0.96 ± 0.14 | 0.98 ± 0.15 | 1.00 ± 0.12 |
| Sr | 2.88 ± 0.41 | 5.55 ± 0.53 | 4.53 ± 0.59 |
| Po | 3.65 ± 0.32 | 4.83 ± 0.47 | 3.76 ± 0.44 |

## Viscosity

The viscosity is V/kT times the integral of a shear stress's correlation with itself. Five independent shear stresses were followed, each in two halves of the run, and the error is the standard error of those ten. The table has the integral in mPa s against its upper limit.

| Limit (ps) | 1260 K | 1440 K | 1620 K |
| --- | --- | --- | --- |
| 0.2 | 1.36 ± 0.12 | 1.31 ± 0.17 | 0.91 ± 0.06 |
| 0.4 | 1.57 ± 0.22 | 1.41 ± 0.31 | 0.91 ± 0.08 |
| 0.6 | 1.72 ± 0.28 | 1.55 ± 0.40 | 1.02 ± 0.10 |
| 0.8 | 1.86 ± 0.35 | 1.85 ± 0.48 | 1.13 ± 0.13 |
| 1.0 | 1.99 ± 0.39 | 2.02 ± 0.56 | 1.13 ± 0.14 |
| 1.2 | 2.05 ± 0.47 | 2.19 ± 0.68 | 1.12 ± 0.16 |
| 1.4 | 2.36 ± 0.55 | 2.22 ± 0.79 | 1.13 ± 0.17 |
| 1.6 | 2.48 ± 0.59 | 2.37 ± 0.92 | 1.15 ± 0.16 |
| 1.8 | 2.52 ± 0.66 | 2.50 ± 1.05 | 1.13 ± 0.17 |
| 2.0 | 2.67 ± 0.71 | 2.69 ± 1.20 | 1.09 ± 0.18 |
| 2.2 | 2.75 ± 0.71 | 2.68 ± 1.32 | 1.07 ± 0.19 |
| 2.4 | 2.92 ± 0.71 | 2.65 ± 1.43 | 1.06 ± 0.19 |
| 2.6 | 2.94 ± 0.79 | 2.77 ± 1.53 | 1.16 ± 0.20 |
| 2.8 | 2.98 ± 0.88 | 2.88 ± 1.64 | 1.32 ± 0.25 |
| 3.0 | 3.09 ± 0.95 | 2.75 ± 1.73 | 1.40 ± 0.27 |
| 3.2 | 3.11 ± 1.00 | 2.76 ± 1.84 | 1.49 ± 0.31 |
| 3.4 | 3.22 ± 1.04 | 2.73 ± 1.97 | 1.51 ± 0.34 |
| 3.6 | 3.37 ± 1.09 | 2.73 ± 2.08 | 1.47 ± 0.39 |
| 3.8 | 3.64 ± 1.21 | 2.67 ± 2.17 | 1.61 ± 0.41 |
| 4.0 | 3.72 ± 1.30 | 2.76 ± 2.29 | 1.70 ± 0.43 |

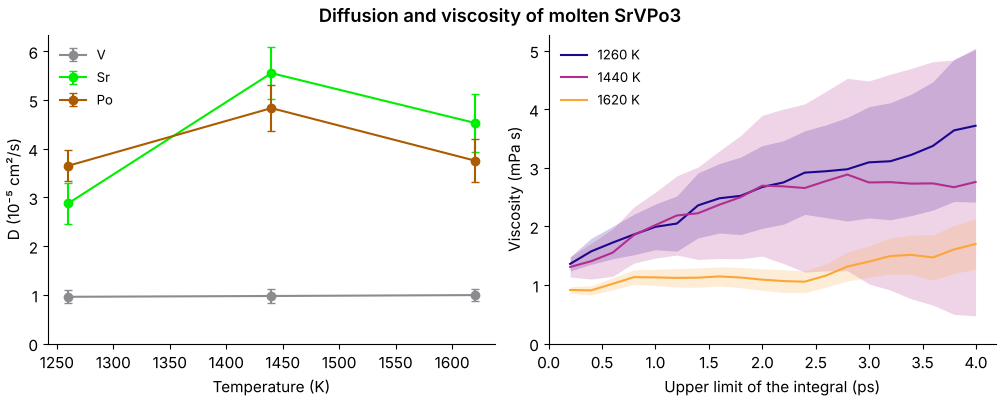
Each element's diffusion coefficient in molten SrVPo3 against temperature (left), and the Green–Kubo integral of its shear stress with its standard error (right). Its noise grows with the limit, so a viscosity is read from the first stretch that rises by under 15%, if there is one, and leaves out any later drift.

Noise grows with the limit, so the value taken is the mean over the first stretch, from 0.6, 1, 1.4 or 2 ps to twice that, in which the integral rises by under 15%. Half that stretch's change is added to its error in quadrature. Failing such a stretch the last is used, and gives only a lower limit if the rise is larger than the error. At 1260 K it is 3.13 ± 1.08 mPa s, from 2 to 4 ps. At 1440 K it is 2.74 ± 1.75 mPa s, from 2 to 4 ps. At 1620 K it is 1.10 ± 0.14 mPa s, from 0.6 to 1.2 ps.
